# The orderings of Mn2Cu2Sn2O9 on framework F1

The nominal charges in Mn2Cu2Sn2O9 are Mn +4, Cu +1, Sn +4 and O -2. This lists ways in which its elements can be arranged on one framework, each relaxed, atoms and cell together. These energies come from a learned interatomic potential, not from DFT, and are for static structures at zero pressure.

Framework F1 was taken from state S1. In its cell of 60 atoms, Mn, Cu and Sn share sites, which gives 9465511770 arrangements. With the shared sites taken as alike it has space group P-1, and 4 symmetry operations map the cell on itself. 2081 distinct ones were relaxed. A lattice cluster expansion proposed most of them, by importance sampling, but every energy is the potential's own. In 49 the atoms left the framework as they relaxed.

The mean cell, in Å and degrees: a 8.778, b 8.892, c 9.484, α 103.6, β 99.3, γ 108.3
Its other atoms, in fractional coordinates:
O 0.449 0.835 0.963
O 0.009 0.665 0.186
O 0.559 0.601 0.771
O 0.044 0.661 0.533
O 0.235 0.556 0.361
O 0.975 0.342 0.145
O 0.256 0.928 0.430
O 0.267 0.943 0.141
O 0.492 0.834 0.313
O 0.383 0.345 0.489
O 0.940 0.901 0.727
O 0.526 0.159 0.357
O 0.125 0.157 0.012
O 0.630 0.639 0.107
O 0.745 0.477 0.296
O 0.244 0.571 0.068
O 0.752 0.028 0.206
O 0.868 0.862 0.390
O 0.958 0.338 0.467
O 0.510 0.166 0.686
O 0.056 0.087 0.269
O 0.542 0.165 0.034
O 0.734 0.056 0.864
O 0.473 0.842 0.646
O 0.756 0.427 0.929
O 0.766 0.444 0.639
O 0.992 0.333 0.813
O 0.876 0.843 0.982
O 0.441 0.407 0.229
O 0.024 0.657 0.856
O 0.618 0.657 0.513
O 0.125 0.134 0.607
O 0.246 0.977 0.793
O 0.743 0.068 0.574
O 0.249 0.527 0.706
O 0.374 0.364 0.891
The shared sites:
1 0.409 0.607 0.929
2 0.520 0.002 0.161
3 0.250 0.748 0.249
4 0.980 0.496 0.339
5 0.500 0.000 0.501
6 0.884 0.827 0.183
7 0.088 0.892 0.568
8 0.285 0.128 0.321
9 0.126 0.906 0.933
10 0.215 0.373 0.182
11 0.377 0.591 0.566
12 0.621 0.677 0.315
13 0.910 0.106 0.433
14 0.017 0.501 0.661
15 0.750 0.249 0.751
16 0.480 0.003 0.839
17 0.999 0.497 0.999
18 0.392 0.323 0.687
19 0.589 0.393 0.067
20 0.785 0.625 0.817
21 0.622 0.409 0.435
22 0.714 0.874 0.688
23 0.876 0.095 0.067
24 0.125 0.181 0.816

Each line gives the elements on the shared sites in that order, the space group before relaxing if it isn't P1, the number of arrangements that symmetry makes the same as this one, the relaxed volume in Å³/atom, and the energy in meV per atom above the lowest state of Mn2Cu2Sn2O9 that the search found. These are the 100 lowest of the 2081, in no order.

Sn Sn Cu Mn Mn Cu Sn Mn Sn Cu Sn Cu Sn Mn Mn Mn Mn Cu Sn Cu Sn Cu Mn Cu, ×4, 10.87, +14.4
Mn Mn Mn Mn Mn Cu Sn Cu Sn Cu Mn Cu Sn Sn Mn Sn Mn Cu Sn Cu Sn Cu Sn Cu, ×4, 10.89, +15.9
Sn Sn Mn Sn Mn Cu Sn Cu Mn Cu Sn Cu Sn Sn Mn Mn Mn Cu Sn Cu Mn Cu Mn Cu, ×4, 10.87, +16.7
Sn Mn Mn Mn Mn Cu Sn Cu Sn Cu Mn Cu Sn Sn Cu Sn Mn Cu Sn Cu Sn Mn Mn Cu, ×4, 10.86, +15.9
Sn Mn Mn Mn Mn Cu Sn Mn Sn Cu Sn Cu Sn Mn Mn Mn Cu Cu Sn Cu Sn Cu Sn Cu, ×4, 10.87, +13.3
Sn Cu Mn Mn Mn Cu Sn Cu Sn Cu Sn Mn Sn Mn Mn Mn Mn Cu Sn Cu Sn Cu Sn Cu, ×4, 10.87, +16.3
Sn Mn Mn Cu Mn Cu Sn Cu Sn Cu Sn Mn Sn Mn Mn Mn Mn Cu Sn Cu Sn Cu Sn Cu, ×4, 10.87, +16.8
Sn Sn Mn Sn Mn Cu Sn Cu Sn Cu Mn Cu Sn Mn Mn Mn Mn Cu Sn Cu Mn Cu Sn Cu, ×4, 10.89, +15.8
Mn Sn Mn Mn Mn Cu Sn Cu Sn Cu Sn Cu Sn Sn Mn Mn Mn Cu Sn Cu Sn Cu Mn Cu, ×4, 10.86, +13.8
Sn Mn Mn Mn Mn Cu Sn Cu Mn Cu Mn Cu Sn Sn Cu Sn Mn Mn Sn Cu Sn Cu Sn Cu, ×4, 10.89, +16.2
Sn Mn Mn Mn Mn Cu Sn Cu Mn Cu Sn Cu Sn Mn Mn Sn Cu Cu Sn Mn Sn Cu Sn Cu, ×4, 10.86, +16.2
Mn Mn Mn Sn Mn Cu Sn Cu Sn Cu Sn Cu Sn Sn Mn Mn Mn Cu Sn Cu Sn Cu Mn Cu, ×4, 10.88, +16.8
Sn Mn Mn Mn Mn Cu Sn Cu Sn Cu Mn Cu Sn Sn Cu Mn Mn Cu Sn Cu Sn Mn Sn Cu, ×4, 10.86, +12.2
Mn Mn Mn Mn Mn Cu Sn Cu Sn Cu Sn Cu Sn Sn Cu Mn Mn Cu Sn Mn Sn Cu Sn Cu, ×4, 10.87, +16.5
Sn Sn Mn Sn Mn Cu Sn Cu Mn Cu Mn Cu Sn Mn Mn Mn Mn Cu Sn Cu Sn Cu Sn Cu, P-1, ×2, 10.85, +13.5
Sn Sn Mn Mn Mn Cu Sn Cu Sn Cu Sn Cu Mn Sn Mn Mn Mn Cu Sn Cu Sn Cu Mn Cu, ×4, 10.88, +16.7
Sn Mn Mn Mn Mn Cu Sn Cu Sn Cu Sn Cu Sn Mn Cu Sn Mn Cu Sn Cu Mn Mn Sn Cu, ×4, 10.90, +14.7
Sn Mn Mn Mn Mn Cu Sn Cu Sn Cu Sn Cu Sn Sn Mn Mn Mn Cu Sn Cu Sn Cu Mn Cu, ×4, 10.85, +8.9
Sn Sn Mn Mn Mn Cu Sn Cu Sn Cu Mn Cu Sn Sn Mn Mn Mn Cu Sn Cu Sn Cu Mn Cu, ×2, 10.86, +13.8
Sn Mn Mn Mn Sn Cu Sn Cu Sn Cu Sn Cu Sn Mn Mn Mn Mn Cu Sn Cu Mn Cu Sn Cu, ×4, 10.87, +15.5
Sn Mn Cu Mn Mn Cu Sn Mn Sn Cu Sn Cu Sn Sn Mn Mn Mn Cu Sn Cu Mn Cu Sn Cu, ×4, 10.88, +13.7
Sn Mn Mn Mn Cu Cu Sn Cu Sn Cu Sn Cu Sn Mn Mn Sn Mn Cu Sn Cu Sn Mn Mn Cu, ×4, 10.87, +16.8
Sn Mn Cu Sn Mn Cu Sn Cu Sn Mn Sn Cu Sn Mn Mn Mn Mn Cu Sn Cu Sn Cu Mn Cu, ×4, 10.87, +13.7
Sn Mn Mn Mn Cu Cu Sn Cu Mn Mn Sn Cu Sn Mn Mn Sn Mn Cu Sn Cu Sn Cu Sn Cu, ×4, 10.89, +14.7
Sn Sn Mn Mn Mn Cu Sn Cu Mn Cu Sn Cu Sn Sn Cu Mn Mn Cu Sn Cu Mn Mn Sn Cu, ×4, 10.92, +15.1
Sn Mn Mn Mn Mn Cu Sn Cu Sn Cu Sn Cu Sn Mn Mn Sn Cu Mn Sn Cu Sn Cu Mn Cu, ×4, 10.89, +15.5
Sn Mn Cu Mn Mn Cu Sn Cu Mn Mn Sn Cu Sn Sn Mn Mn Mn Cu Sn Cu Sn Cu Sn Cu, ×4, 10.90, +14.1
Sn Sn Mn Mn Mn Cu Sn Cu Sn Cu Sn Cu Sn Mn Cu Mn Mn Cu Sn Mn Sn Cu Mn Cu, ×4, 10.90, +13.9
Sn Sn Cu Mn Mn Cu Sn Cu Sn Mn Sn Cu Sn Mn Mn Mn Mn Cu Mn Cu Sn Cu Sn Cu, ×4, 10.89, +16.9
Sn Mn Mn Sn Mn Cu Sn Cu Sn Cu Sn Cu Mn Mn Mn Mn Mn Cu Sn Cu Sn Cu Sn Cu, ×4, 10.87, +9.9
Sn Mn Mn Sn Mn Cu Sn Mn Sn Cu Sn Cu Sn Mn Mn Mn Cu Cu Sn Cu Mn Cu Sn Cu, ×4, 10.86, +15.4
Sn Sn Mn Sn Mn Cu Sn Cu Sn Cu Mn Cu Mn Mn Mn Mn Mn Cu Sn Cu Sn Cu Sn Cu, ×4, 10.86, +14.8
Sn Sn Cu Sn Mn Cu Sn Mn Sn Cu Sn Cu Sn Mn Mn Mn Mn Cu Sn Cu Mn Cu Mn Cu, ×4, 10.87, +14.0
Sn Mn Mn Mn Mn Cu Sn Cu Sn Cu Sn Cu Sn Mn Mn Mn Mn Cu Sn Cu Sn Cu Sn Cu, P-1, ×1, 10.85, 0.0
Sn Mn Mn Mn Mn Cu Sn Cu Mn Cu Sn Cu Mn Sn Mn Sn Mn Cu Sn Cu Sn Cu Sn Cu, ×4, 10.90, +15.6
Sn Mn Mn Mn Mn Cu Sn Cu Sn Cu Sn Cu Sn Mn Mn Sn Mn Cu Sn Cu Sn Cu Mn Cu, ×4, 10.85, +8.0
Sn Sn Cu Mn Mn Mn Sn Cu Sn Cu Sn Cu Sn Mn Mn Mn Mn Cu Sn Cu Sn Cu Mn Cu, ×4, 10.87, +12.5
Sn Mn Mn Mn Mn Cu Sn Cu Sn Cu Sn Cu Sn Sn Mn Mn Mn Cu Mn Cu Sn Cu Sn Cu, ×4, 10.87, +9.7
Sn Sn Mn Mn Mn Cu Sn Cu Sn Cu Sn Cu Mn Sn Mn Mn Mn Cu Mn Cu Sn Cu Sn Cu, ×4, 10.89, +16.2
Sn Mn Cu Mn Mn Cu Sn Cu Sn Cu Sn Cu Sn Mn Mn Mn Mn Cu Sn Cu Sn Mn Sn Cu, ×4, 10.88, +12.4
Sn Mn Mn Mn Mn Cu Sn Cu Sn Cu Sn Mn Sn Mn Mn Mn Cu Cu Sn Cu Sn Cu Sn Cu, ×4, 10.87, +12.2
Sn Mn Mn Sn Mn Cu Mn Cu Sn Cu Sn Cu Sn Mn Mn Mn Cu Cu Sn Mn Sn Cu Sn Cu, ×4, 10.88, +16.8
Sn Mn Mn Mn Mn Cu Sn Cu Mn Cu Mn Cu Sn Sn Mn Sn Mn Cu Sn Cu Sn Cu Sn Cu, P-1, ×2, 10.88, +11.9
Mn Sn Mn Mn Mn Cu Sn Cu Sn Cu Sn Cu Sn Mn Mn Sn Mn Cu Sn Cu Sn Cu Mn Cu, ×4, 10.88, +16.3
Sn Mn Mn Mn Mn Cu Sn Cu Sn Cu Cu Cu Sn Sn Mn Mn Mn Cu Sn Cu Sn Mn Sn Cu, ×4, 10.87, +16.7
Sn Mn Mn Mn Mn Mn Sn Cu Sn Cu Sn Cu Sn Mn Cu Sn Mn Cu Sn Cu Sn Cu Mn Cu, ×4, 10.89, +13.1
Sn Mn Mn Cu Mn Cu Sn Cu Sn Mn Sn Cu Sn Mn Mn Mn Mn Cu Sn Cu Sn Cu Sn Cu, ×4, 10.87, +15.2
Sn Mn Mn Mn Mn Cu Sn Cu Sn Cu Sn Cu Sn Sn Cu Mn Mn Cu Sn Mn Mn Cu Sn Cu, ×4, 10.87, +16.1
Sn Sn Mn Mn Cu Cu Sn Mn Sn Cu Sn Cu Sn Mn Mn Mn Mn Cu Sn Cu Sn Cu Mn Cu, ×4, 10.87, +15.6
Sn Mn Mn Mn Mn Cu Sn Cu Sn Mn Sn Cu Sn Sn Cu Mn Mn Cu Sn Cu Sn Cu Mn Cu, ×4, 10.88, +15.2
Sn Mn Mn Mn Mn Cu Sn Cu Sn Cu Sn Cu Sn Sn Mn Mn Cu Cu Sn Cu Mn Mn Sn Cu, ×4, 10.89, +14.8
Sn Mn Cu Mn Mn Cu Sn Cu Sn Cu Sn Mn Sn Sn Mn Mn Mn Cu Sn Cu Mn Cu Sn Cu, ×4, 10.88, +14.3
Mn Sn Mn Mn Mn Cu Sn Cu Sn Cu Sn Cu Sn Mn Mn Mn Mn Cu Sn Cu Sn Cu Sn Cu, ×4, 10.87, +9.2
Sn Sn Mn Mn Mn Cu Sn Cu Sn Cu Sn Cu Sn Mn Cu Mn Mn Cu Sn Cu Sn Mn Mn Cu, ×4, 10.89, +15.5
Sn Mn Mn Mn Mn Cu Sn Cu Sn Cu Sn Mn Sn Mn Cu Mn Mn Cu Sn Cu Sn Cu Sn Cu, ×4, 10.88, +11.0
Sn Sn Mn Mn Cu Cu Sn Cu Mn Cu Sn Cu Sn Mn Mn Mn Mn Cu Sn Mn Sn Cu Sn Cu, ×4, 10.87, +14.5
Sn Mn Mn Mn Mn Cu Sn Cu Sn Mn Mn Cu Sn Sn Mn Mn Cu Cu Sn Cu Sn Cu Sn Cu, ×4, 10.88, +13.3
Sn Mn Mn Mn Mn Cu Sn Cu Sn Cu Sn Mn Sn Mn Mn Cu Mn Cu Sn Cu Sn Cu Sn Cu, ×4, 10.87, +16.7
Sn Sn Cu Mn Mn Cu Sn Cu Mn Mn Sn Cu Sn Mn Mn Mn Mn Cu Sn Cu Sn Cu Sn Cu, ×4, 10.89, +11.3
Sn Mn Mn Sn Mn Cu Sn Cu Sn Cu Mn Cu Mn Mn Mn Sn Mn Cu Sn Cu Sn Cu Sn Cu, ×4, 10.87, +14.1
Mn Sn Mn Mn Mn Cu Sn Cu Sn Cu Sn Cu Sn Sn Mn Mn Mn Cu Sn Cu Mn Cu Sn Cu, ×4, 10.89, +14.7
Sn Sn Cu Mn Mn Cu Sn Cu Sn Cu Mn Mn Sn Mn Mn Mn Mn Cu Sn Cu Sn Cu Sn Cu, ×4, 10.87, +15.9
Sn Mn Cu Mn Mn Mn Sn Cu Sn Cu Sn Cu Sn Mn Mn Mn Mn Cu Sn Cu Sn Cu Sn Cu, ×4, 10.87, +9.9
Sn Mn Mn Mn Mn Cu Sn Cu Mn Cu Sn Cu Sn Sn Mn Mn Mn Cu Sn Cu Sn Cu Sn Cu, ×4, 10.86, +7.7
Sn Mn Mn Mn Mn Cu Sn Cu Sn Cu Mn Cu Sn Sn Mn Mn Cu Mn Sn Cu Sn Cu Sn Cu, ×4, 10.88, +14.2
Sn Sn Mn Mn Mn Cu Sn Cu Mn Cu Mn Cu Sn Sn Mn Mn Mn Cu Sn Cu Sn Cu Sn Cu, ×4, 10.85, +12.2
Sn Mn Mn Mn Mn Mn Sn Cu Sn Cu Sn Cu Sn Mn Mn Sn Mn Cu Sn Cu Sn Cu Cu Cu, ×4, 10.86, +15.9
Sn Mn Mn Mn Mn Cu Sn Cu Sn Mn Mn Cu Sn Sn Cu Mn Mn Cu Sn Cu Sn Cu Sn Cu, ×4, 10.88, +15.3
Sn Sn Cu Mn Mn Cu Sn Cu Sn Mn Sn Cu Sn Mn Mn Mn Mn Cu Sn Cu Mn Cu Sn Cu, ×4, 10.88, +15.0
Sn Mn Mn Mn Mn Mn Sn Cu Sn Cu Sn Cu Sn Sn Mn Mn Cu Cu Sn Cu Mn Cu Sn Cu, ×4, 10.87, +15.8
Sn Sn Mn Mn Mn Mn Sn Cu Sn Cu Sn Cu Sn Mn Cu Mn Mn Cu Sn Cu Sn Cu Mn Cu, ×4, 10.90, +16.6
Sn Sn Mn Mn Mn Cu Sn Cu Sn Cu Mn Cu Sn Mn Cu Mn Mn Cu Sn Cu Sn Mn Sn Cu, ×4, 10.87, +15.2
Mn Mn Mn Sn Mn Cu Sn Cu Sn Cu Sn Cu Mn Mn Mn Sn Mn Cu Sn Cu Sn Cu Sn Cu, ×2, 10.90, +15.8
Sn Mn Mn Mn Cu Cu Sn Mn Sn Cu Sn Cu Sn Mn Mn Sn Mn Cu Sn Cu Sn Cu Mn Cu, ×4, 10.87, +15.6
Sn Sn Cu Mn Mn Cu Sn Cu Sn Cu Sn Cu Sn Mn Mn Mn Mn Cu Sn Mn Sn Cu Mn Cu, ×4, 10.89, +14.8
Sn Mn Mn Mn Mn Cu Sn Cu Sn Cu Sn Cu Sn Mn Mn Mn Cu Cu Sn Mn Sn Cu Sn Cu, ×4, 10.87, +10.7
Sn Sn Mn Mn Mn Cu Sn Cu Sn Cu Sn Cu Mn Sn Mn Mn Mn Cu Sn Cu Mn Cu Sn Cu, ×4, 10.86, +13.2
Mn Mn Mn Sn Mn Cu Sn Cu Sn Cu Mn Cu Sn Mn Mn Sn Mn Cu Sn Cu Sn Cu Sn Cu, ×4, 10.90, +16.0
Sn Mn Cu Mn Mn Cu Sn Mn Sn Cu Sn Cu Sn Mn Mn Sn Mn Cu Sn Cu Sn Cu Mn Cu, ×4, 10.88, +16.6
Sn Mn Mn Mn Mn Cu Sn Cu Mn Mn Sn Cu Sn Sn Cu Mn Mn Cu Sn Cu Sn Cu Sn Cu, ×4, 10.90, +15.5
Sn Mn Mn Mn Mn Cu Sn Cu Sn Cu Mn Cu Sn Mn Cu Sn Mn Mn Sn Cu Sn Cu Sn Cu, ×4, 10.89, +14.8
Sn Mn Mn Sn Mn Cu Sn Cu Sn Cu Mn Cu Sn Mn Mn Sn Mn Cu Sn Cu Mn Cu Sn Cu, ×4, 10.90, +15.4
Sn Mn Mn Sn Mn Cu Sn Cu Sn Cu Cu Cu Sn Mn Mn Mn Mn Cu Sn Cu Sn Mn Sn Cu, ×4, 10.86, +16.4
Sn Sn Mn Mn Mn Cu Sn Cu Mn Cu Sn Cu Sn Sn Mn Mn Mn Cu Sn Cu Mn Cu Sn Cu, ×2, 10.85, +10.5
Sn Sn Mn Mn Mn Cu Sn Cu Mn Cu Sn Cu Sn Mn Mn Mn Cu Cu Sn Mn Sn Cu Sn Cu, ×4, 10.85, +15.9
Sn Mn Mn Sn Mn Cu Sn Cu Mn Cu Sn Cu Sn Sn Mn Mn Mn Cu Sn Cu Mn Cu Sn Cu, ×4, 10.87, +15.7
Sn Mn Cu Mn Mn Cu Sn Cu Sn Mn Sn Cu Sn Mn Mn Mn Mn Cu Sn Cu Sn Cu Sn Cu, ×4, 10.88, +9.0
Sn Mn Mn Sn Mn Cu Sn Cu Sn Cu Sn Cu Sn Mn Mn Mn Mn Cu Mn Cu Sn Cu Sn Cu, ×4, 10.86, +9.3
Sn Sn Mn Sn Mn Cu Sn Cu Sn Cu Sn Cu Mn Mn Mn Mn Mn Cu Mn Cu Sn Cu Sn Cu, P-1, ×2, 10.88, +16.4
Sn Mn Mn Mn Mn Cu Sn Cu Mn Mn Sn Cu Sn Sn Mn Mn Cu Cu Sn Cu Sn Cu Sn Cu, ×4, 10.90, +14.9
Sn Mn Cu Mn Mn Mn Sn Cu Sn Cu Sn Cu Sn Sn Mn Mn Mn Cu Sn Cu Sn Cu Mn Cu, ×4, 10.88, +16.9
Sn Mn Mn Mn Mn Cu Sn Cu Sn Cu Mn Cu Sn Sn Mn Sn Mn Cu Sn Cu Sn Cu Mn Cu, ×4, 10.85, +12.1
Sn Sn Mn Mn Mn Cu Sn Cu Mn Cu Mn Cu Sn Mn Mn Sn Mn Cu Sn Cu Sn Cu Sn Cu, ×4, 10.87, +15.6
Sn Sn Cu Mn Mn Cu Sn Cu Sn Mn Mn Cu Sn Mn Mn Mn Mn Cu Sn Cu Sn Cu Sn Cu, ×4, 10.88, +14.9
Sn Sn Cu Mn Mn Cu Sn Cu Sn Cu Mn Cu Sn Mn Mn Mn Mn Mn Sn Cu Sn Cu Sn Cu, ×4, 10.90, +15.0
Sn Mn Mn Mn Cu Cu Sn Mn Mn Cu Sn Cu Sn Sn Mn Sn Mn Cu Sn Cu Mn Cu Sn Cu, ×4, 10.87, +16.0
Sn Mn Mn Mn Mn Cu Sn Cu Sn Cu Mn Cu Sn Sn Mn Mn Mn Cu Sn Cu Sn Cu Sn Cu, ×4, 10.86, +7.9
Sn Mn Mn Mn Mn Cu Sn Cu Sn Cu Sn Cu Sn Mn Mn Mn Cu Cu Sn Cu Sn Cu Sn Mn, ×4, 10.87, +10.7
Sn Mn Mn Mn Mn Cu Sn Cu Mn Cu Sn Cu Sn Sn Cu Sn Mn Cu Sn Cu Mn Mn Sn Cu, ×4, 10.89, +15.8
Sn Mn Cu Sn Mn Cu Sn Cu Sn Cu Sn Cu Sn Mn Mn Mn Mn Cu Sn Cu Sn Cu Mn Mn, ×4, 10.88, +15.0

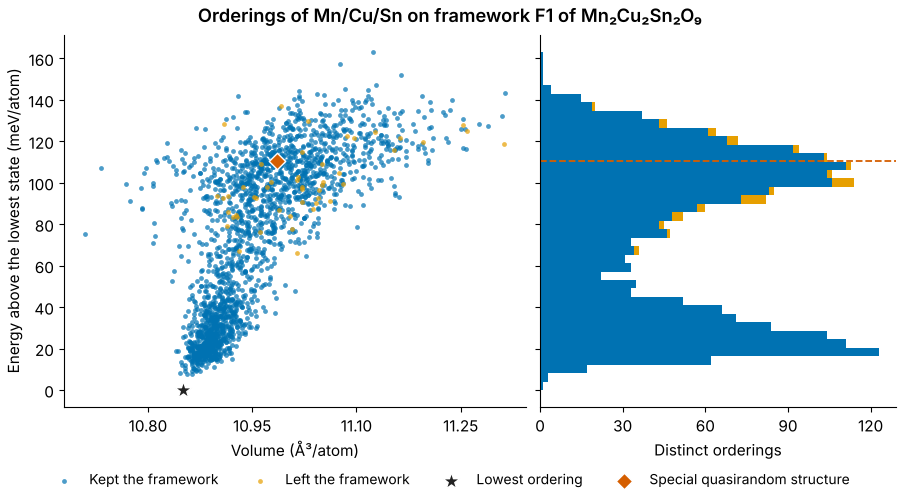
A sample of 2,081 orderings of Mn/Cu/Sn in the 60-atom cell of framework F1, weighted towards low energies, lies from 0.0 to +163.3 meV/atom once relaxed. The special quasirandom structure lies at +110.3. In 49 the atoms left the framework.
